# The vibrations of CsPoF3

The nominal charges in CsPoF3 are Cs +1, Po +2 and F -1. These are the harmonic vibrations of its low states, in the open learned potential PET-MAD (pet-mad-s v1.6.0), an open potential that learned r²SCAN.

## S1, at 0.0 meV/atom

Harmonic phonons, in a supercell of 40 atoms: the mean frequency is 5.09 THz and the highest 15.21 THz.
This small supercell only interpolates most wave vectors, so imaginary modes in it are weak evidence of instability. They came out at q = (0.5, 0, 0.5), 1.23i THz (its cell is too large to follow); q = (0.5, 0.5, 0.5), 1.20i THz (its cell is too large to follow); q = (0.5, 0.5, 0), 1.15i THz (its cell is too large to follow); q = (0.5, 0, 0), 1.13i THz (its cell is too large to follow).
On the mesh, 2.9% of the modes came out below 0.3i THz. Imaginary modes count as real in what follows.
The zero-point energy is 31.9 meV/atom. The vibrational free energy is -40.6 meV/atom at 300 K and -386.9 at 900 K, with entropies of 4.84 and 8.02 k per atom.

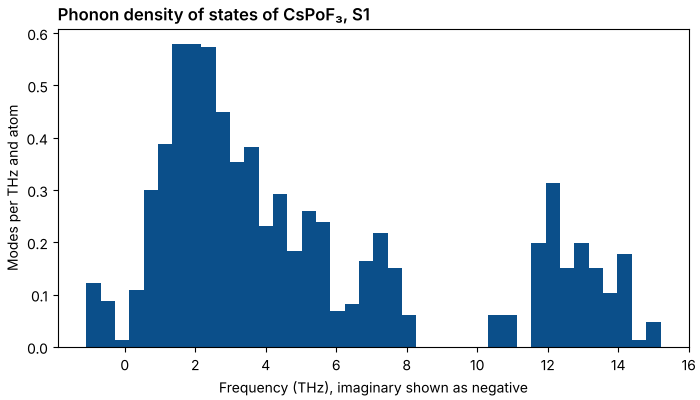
The harmonic phonon density of states of S1, from a supercell of 40 atoms in the learned potential. The mean frequency is 5.09 THz and the highest 15.20 THz.
